# Adsorption of small molecules: Yb5Tl3F24, polymorph F1

The nominal charges in Yb5Tl3F24 are Yb +3, Tl +3 and F -1.

## Set-up

The slabs are cut from S6, the ordering of polymorph F1 that stands for the most weight at 300 K, 42%. Its indices are those of the surface energies.

The adsorption energy is E = E_both − E_slab − E_molecule, which is negative where the molecule binds. It bears on how the crystal takes to air, and on its use as a sensor or a catalyst.

The face is (010), on its best cut. It is the upper side of the (010) slab, whose other side differs and isn't searched. It is in a slab of 64 atoms whose surface cell is 7.59 by 7.60 Å at 72.4°, with one molecule in it. The sites are searched in PET-MAD, an open machine-learned potential trained on r²SCAN, with the D3 dispersion correction added. In each try the molecule is turned at random, lowered at a random place until it touches, and relaxed together with 1 of the slab's atoms. Those over 4 Å under the top are held. So are the magnetic atoms and their nearest neighbours, out to 1.15 times each one's shortest distance, where PET-OMat had relaxed them, since PET-MAD has no spin. Any binding to them is therefore unsure, in either direction. Water is also started split, as OH and H. A molecule counts as split if its own bonds have changed. After each try the molecule is taken away and the face relaxed again. If that lies over 0.05 eV under the clean face, the molecule has also set off a change of the face, and E_slab is the changed face's energy. A try doesn't count if it gains over 6 eV, if it only swaps an H with the slab, or if the molecule or a piece of it ends over 4.5 Å from the slab.

## The search

PET-MAD returned −328.5477 eV for the clean slab, and the following for the molecules alone.

| Molecule | Energy (eV) | Bonds (Å) |
| --- | --- | --- |
| H₂O | −15.3019 | O–H 0.96, O–H 0.96 |
| CO₂ | −24.7570 | C–O 1.16, C–O 1.16 |
| CO | −16.0395 | O–C 1.13 |
| NH₃ | −20.7768 | N–H 1.01, N–H 1.01, N–H 1.01 |

### H₂O

The contacts are the shortest distance from each of the molecule's elements to the slab, and name the molecule's atom first. The height is its mean above the face's outermost atom.

| Started | Ended | Energy (eV) | E_slab (eV) | Adsorption energy (eV) | Its bonds (Å) | Closest contacts (Å) | Height (Å) | Face's largest move (Å) | Counts |
| --- | --- | --- | --- | --- | --- | --- | --- | --- | --- |
| split | whole | −344.7996 | −328.5477 | −0.950 | O–H 0.96, O–H 0.98 | H–F 1.74, O–Yb 2.51 | 1.04 | 0.05 | yes |
| whole | whole | −344.7976 | −328.5477 | −0.948 | O–H 0.96, O–H 0.98 | H–F 1.71, O–Yb 2.50 | 1.02 | 0.05 | yes |
| whole | whole | −344.7964 | −328.5477 | −0.947 | O–H 0.96, O–H 0.98 | H–F 1.71, O–Yb 2.50 | 1.01 | 0.05 | yes |
| split | whole | −344.7440 | −328.5477 | −0.894 | O–H 0.96, O–H 0.98 | H–F 1.74, O–Yb 2.55 | 1.02 | 0.03 | yes |
| split | whole | −344.7436 | −328.5477 | −0.894 | O–H 0.96, O–H 0.98 | H–F 1.72, O–Yb 2.56 | 1.02 | 0.03 | yes |
| split | whole | −344.7359 | −328.5477 | −0.886 | O–H 0.96, O–H 0.98 | H–F 1.72, O–Yb 2.53 | 1.01 | 0.02 | yes |
| split | whole | −344.7359 | −328.5477 | −0.886 | O–H 0.96, O–H 0.98 | H–F 1.72, O–Yb 2.53 | 1.02 | 0.02 | yes |
| whole | whole | −344.7358 | −328.5477 | −0.886 | O–H 0.96, O–H 0.98 | H–F 1.71, O–Yb 2.53 | 1.02 | 0.02 | yes |
| whole | whole | −344.7358 | −328.5477 | −0.886 | O–H 0.96, O–H 0.98 | H–F 1.72, O–Yb 2.52 | 1.01 | 0.02 | yes |
| split | whole | −344.7192 | −328.5477 | −0.870 | O–H 0.96, O–H 0.98 | H–F 1.69, O–Yb 2.52 | 1.01 | 0.05 | yes |
| whole | whole | −344.6702 | −328.5477 | −0.821 | O–H 0.96, O–H 0.98 | H–F 1.65, O–Yb 2.47 | 1.12 | 0.05 | yes |
| whole | whole | −344.6236 | −328.5477 | −0.774 | O–H 0.97, O–H 0.97 | H–F 1.91, O–Tl 2.43 | 1.17 | 0.06 | yes |
| split | whole | −344.6222 | −328.5477 | −0.773 | O–H 0.97, O–H 0.97 | H–F 1.93, O–Tl 2.43 | 1.17 | 0.06 | yes |
| split | whole | −344.5793 | −328.5477 | −0.730 | O–H 0.96, O–H 0.97 | H–F 1.99, O–Yb 2.53 | 1.30 | 0.02 | yes |
| whole | whole | −344.5296 | −328.5477 | −0.680 | O–H 0.96, O–H 0.97 | H–F 2.00, O–F 2.56 | 1.29 | 0.03 | yes |
| split | whole | −344.5123 | −328.5477 | −0.663 | O–H 0.96, O–H 0.96 | H–F 2.20, O–Yb 2.54 | 1.29 | 0.04 | yes |
| whole | whole | −344.3725 | −328.5477 | −0.523 | O–H 0.97, O–H 0.98 | H–F 1.77, O–F 2.61 | 1.60 | 0.03 | yes, though still falling |
| split | whole | −344.3369 | −328.5477 | −0.487 | O–H 0.97, O–H 0.97 | H–F 1.90, O–F 2.80 | 1.87 | 0.03 | yes |
| whole | whole | −344.3364 | −328.5477 | −0.487 | O–H 0.97, O–H 0.97 | H–F 1.84, O–F 2.73 | 1.86 | 0.06 | yes |
| whole | whole | −344.3350 | −328.5477 | −0.485 | O–H 0.97, O–H 0.97 | H–F 1.88, O–F 2.78 | 1.88 | 0.03 | yes |
| whole | whole | −344.2813 | −328.5477 | −0.432 | O–H 0.96, O–H 0.96 | H–F 2.94, O–F 3.69 | 2.99 | 0.02 | yes |
| whole | whole | −344.2698 | −328.5477 | −0.420 | O–H 0.96, O–H 0.97 | H–F 1.80, O–F 2.75 | 2.37 | 0.02 | yes |
| split | whole | −344.2619 | −328.5477 | −0.412 | O–H 0.96, O–H 0.96 | H–F 3.23, O–F 3.80 | 3.01 | 0.02 | yes |
| whole | whole | −344.2588 | −328.5477 | −0.409 | O–H 0.96, O–H 0.97 | H–F 1.91, O–F 2.87 | 2.20 | 0.03 | yes |
| whole | whole | −344.2318 | −328.5477 | −0.382 | O–H 0.96, O–H 0.97 | H–F 1.90, O–F 2.84 | 2.38 | 0.01 | yes |
| split | split | −343.0140 | −328.5477 | 0.836 | O–H 0.98 | H–F 0.94, O–Tl 2.25 | 0.47 | 0.21 | yes |
| split | split | −341.7198 | −328.5477 | 2.130 | O–H 0.99 | H–F 0.98, O–F 1.71 | 0.52 | 0.33 | yes |
| split | split | −341.6516 | −328.5477 | 2.198 | O–H 0.98 | H–F 0.99, O–F 1.81 | 0.79 | 0.26 | yes |

### CO₂

| Started | Ended | Energy (eV) | E_slab (eV) | Adsorption energy (eV) | Its bonds (Å) | Closest contacts (Å) | Height (Å) | Face's largest move (Å) | Counts |
| --- | --- | --- | --- | --- | --- | --- | --- | --- | --- |
| whole | whole | −353.8700 | −328.5477 | −0.565 | C–O 1.16, C–O 1.16 | O–F 2.73, C–F 3.13 | 2.29 | 0.02 | yes |
| whole | whole | −353.8539 | −328.5477 | −0.549 | C–O 1.16, C–O 1.16 | O–F 2.72, C–F 2.82 | 2.21 | 0.01 | yes |
| whole | whole | −353.8347 | −328.5477 | −0.530 | C–O 1.16, C–O 1.16 | O–F 2.84, C–F 2.89 | 2.22 | 0.02 | yes |
| whole | whole | −353.8281 | −328.5477 | −0.523 | C–O 1.15, C–O 1.16 | C–F 2.71, O–Yb 2.72 | 1.90 | 0.02 | yes |
| whole | whole | −353.8010 | −328.5477 | −0.496 | C–O 1.16, C–O 1.16 | O–F 2.71, C–F 2.84 | 2.11 | 0.01 | yes |
| whole | whole | −353.7724 | −328.5477 | −0.468 | C–O 1.16, C–O 1.16 | C–F 2.65, O–F 2.82 | 1.70 | 0.01 | yes |
| whole | whole | −353.7636 | −328.5477 | −0.459 | C–O 1.15, C–O 1.16 | C–F 2.68, O–F 2.70 | 1.77 | 0.01 | yes |
| whole | whole | −353.7532 | −328.5477 | −0.448 | C–O 1.16, C–O 1.16 | C–F 2.70, O–F 2.78 | 2.41 | 0.01 | yes |
| whole | whole | −353.7391 | −328.5477 | −0.434 | C–O 1.16, C–O 1.16 | O–F 3.32, C–F 3.72 | 3.52 | 0.01 | yes |
| whole | whole | −353.7236 | −328.5477 | −0.419 | C–O 1.16, C–O 1.16 | O–F 3.70, C–F 4.04 | 3.89 | 0.01 | yes |
| whole | whole | −353.7198 | −328.5477 | −0.415 | C–O 1.16, C–O 1.16 | C–F 3.35, O–F 3.41 | 3.07 | 0.01 | yes |
| whole | whole | −353.7130 | −328.5477 | −0.408 | C–O 1.16, C–O 1.16 | O–F 3.22, C–F 3.60 | 3.26 | 0.02 | yes |
| whole | whole | −353.7070 | −328.5477 | −0.402 | C–O 1.16, C–O 1.16 | C–F 3.41, O–F 3.60 | 3.17 | 0.02 | yes, though still falling |
| whole | whole | −353.6792 | −328.5477 | −0.374 | C–O 1.16, C–O 1.16 | O–F 2.82, C–F 3.23 | 2.96 | 0.01 | yes |

### CO

| Started | Ended | Energy (eV) | E_slab (eV) | Adsorption energy (eV) | Its bonds (Å) | Closest contacts (Å) | Height (Å) | Face's largest move (Å) | Counts |
| --- | --- | --- | --- | --- | --- | --- | --- | --- | --- |
| whole | whole | −345.0612 | −328.5477 | −0.474 | O–C 1.12 | C–F 2.65, O–F 2.99 | 1.70 | 0.02 | yes |
| whole | whole | −345.0576 | −328.5477 | −0.470 | O–C 1.12 | C–F 2.64, O–F 3.06 | 1.68 | 0.01 | yes |
| whole | whole | −345.0222 | −328.5477 | −0.435 | O–C 1.13 | C–F 2.57, O–F 3.00 | 1.81 | 0.04 | yes |
| whole | whole | −344.9082 | −328.5477 | −0.321 | O–C 1.13 | C–F 3.08, O–F 3.37 | 3.00 | 0.01 | yes |
| whole | whole | −344.8878 | −328.5477 | −0.301 | O–C 1.12 | C–F 3.46, O–F 3.48 | 3.24 | 0.01 | yes |
| whole | whole | −344.8765 | −328.5477 | −0.289 | O–C 1.12 | C–F 3.53, O–F 3.83 | 3.34 | 0.01 | yes |
| whole | whole | −344.8630 | −328.5477 | −0.276 | O–C 1.12 | C–F 3.11, O–F 3.35 | 3.10 | 0.01 | yes |
| whole | whole | −344.8540 | −328.5477 | −0.267 | O–C 1.13 | C–F 2.72, O–F 3.20 | 2.40 | 0.02 | yes |
| whole | whole | −344.8446 | −328.5477 | −0.257 | O–C 1.13 | C–F 2.93, O–F 3.19 | 2.91 | 0.01 | yes |
| whole | whole | −344.8402 | −328.5477 | −0.253 | O–C 1.12 | C–F 3.47, O–F 3.77 | 3.15 | 0.02 | yes |
| whole | whole | −344.8288 | −328.5477 | −0.242 | O–C 1.13 | C–F 3.23, O–F 3.61 | 3.21 | 0.01 | yes |
| whole | whole | −344.8127 | −328.5477 | −0.226 | O–C 1.12 | C–F 3.48, O–F 3.49 | 2.69 | 0.00 | yes |
| whole | whole | −344.8116 | −328.5477 | −0.224 | O–C 1.12 | C–F 3.66, O–F 3.97 | 3.24 | 0.01 | yes |
| whole | whole | −344.7660 | −328.5477 | −0.179 | O–C 1.12 | O–F 3.10, C–F 3.41 | 2.37 | 0.01 | yes |

### NH₃

| Started | Ended | Energy (eV) | E_slab (eV) | Adsorption energy (eV) | Its bonds (Å) | Closest contacts (Å) | Height (Å) | Face's largest move (Å) | Counts |
| --- | --- | --- | --- | --- | --- | --- | --- | --- | --- |
| whole | whole | −350.6875 | −328.5477 | −1.363 | N–H 1.01, N–H 1.01, N–H 1.03 | H–F 1.73, N–Yb 2.59 | 1.20 | 0.08 | yes |
| whole | whole | −350.6838 | −328.5477 | −1.359 | N–H 1.00, N–H 1.01, N–H 1.03 | H–F 1.71, N–Yb 2.60 | 1.20 | 0.08 | yes |
| whole | whole | −350.6720 | −328.5477 | −1.347 | N–H 1.00, N–H 1.01, N–H 1.02 | H–F 1.71, N–Tl 2.46 | 1.10 | 0.04 | yes |
| whole | whole | −350.6718 | −328.5477 | −1.347 | N–H 1.00, N–H 1.01, N–H 1.02 | H–F 1.71, N–Tl 2.46 | 1.11 | 0.03 | yes |
| whole | whole | −350.6324 | −328.5477 | −1.308 | N–H 1.01, N–H 1.01, N–H 1.03 | H–F 1.70, N–Yb 2.64 | 1.19 | 0.06 | yes |
| whole | whole | −350.6324 | −328.5477 | −1.308 | N–H 1.01, N–H 1.01, N–H 1.03 | H–F 1.71, N–Yb 2.64 | 1.19 | 0.06 | yes |
| whole | whole | −350.6309 | −328.5477 | −1.306 | N–H 1.01, N–H 1.01, N–H 1.03 | H–F 1.72, N–Yb 2.63 | 1.20 | 0.06 | yes |
| whole | whole | −350.6299 | −328.5477 | −1.305 | N–H 1.01, N–H 1.01, N–H 1.02 | H–F 1.71, N–Yb 2.64 | 1.20 | 0.06 | yes |
| whole | whole | −350.6107 | −328.5477 | −1.286 | N–H 1.01, N–H 1.01, N–H 1.02 | H–F 1.73, N–F 2.62 | 1.20 | 0.08 | yes |
| whole | whole | −350.6098 | −328.5477 | −1.285 | N–H 1.01, N–H 1.01, N–H 1.02 | H–F 1.73, N–F 2.57 | 1.20 | 0.08 | yes |
| whole | whole | −350.3594 | −328.5477 | −1.035 | N–H 1.01, N–H 1.01, N–H 1.02 | H–F 1.83, N–F 2.61 | 1.28 | 0.10 | yes |
| whole | whole | −350.3358 | −328.5477 | −1.011 | N–H 1.00, N–H 1.02, N–H 1.02 | H–F 1.72, N–F 2.68 | 1.43 | 0.11 | yes |
| whole | whole | −350.0319 | −328.5477 | −0.707 | N–H 1.00, N–H 1.00, N–H 1.02 | H–F 1.65, N–F 2.66 | 2.24 | 0.05 | yes, though still falling |
| whole | whole | −349.9748 | −328.5477 | −0.650 | N–H 1.00, N–H 1.00, N–H 1.02 | H–F 1.76, N–F 2.70 | 2.52 | 0.04 | yes |

For the most strongly bound try, NH₃, E = −350.6875 − (−328.5477) − (−20.7768) = −1.363 eV. The whole search took 7 minutes on a machine with 60 CPU cores.

## Result

| Molecule | PET-MAD (eV) | Closest contacts (Å) |
| --- | --- | --- |
| NH₃ | −1.36 | H–F 1.73, N–Yb 2.59 |
| H₂O | −0.95 | H–F 1.74, O–Yb 2.51 |
| CO₂ | −0.57 | O–F 2.73, C–F 3.13 |
| CO | −0.47 | C–F 2.65, O–F 2.99 |
| H₂O, split | 0.84 | H–F 0.94, O–Tl 2.25 |

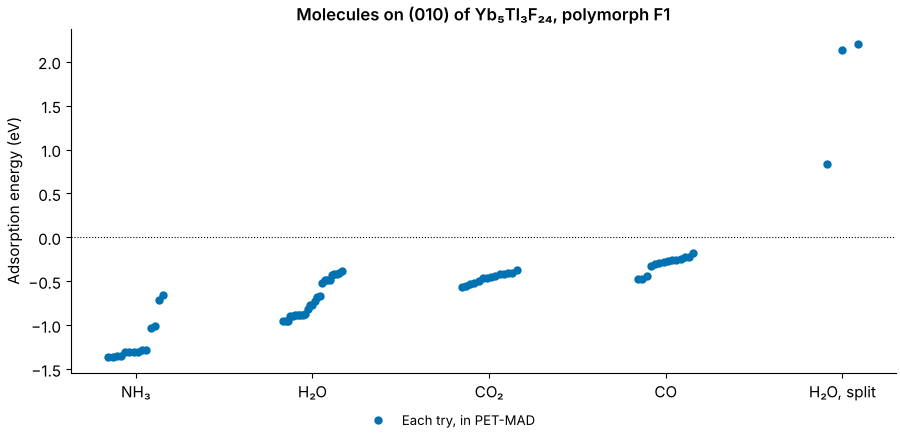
The adsorption energy at the end of each try that counts. Below zero the molecule is bound.

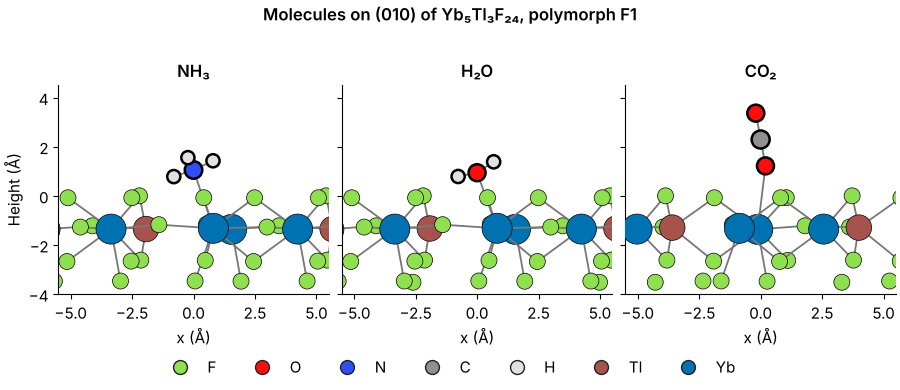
The geometries of the most strongly bound molecules in PET-MAD, seen along y, with a slice of the slab 7.2 Å deep. The molecule's atoms have heavy outlines and are drawn in front, and heights are from the face's outermost atom, which can lie outside the slice.

## Limits

These are static energies at 0 K for one molecule in each cell, with no zero-point energy or entropy. No barrier to splitting was calculated, and a search from random starts can miss the lowest site. Molecules with a spin, such as O₂, were left out, as PET-MAD has none. CO₂ was only started straight, and its lowest try stayed nearly so. Bent and bonded to the face, it might bind far more strongly. Spin–orbit coupling is left out, though it is strong in Tl. No try has a value in DFT, so these have no error bar.

## Warnings and later runs

These are from the report's output for this calculation, and apply here too.

PET-MAD usually overbinds CO₂. On other faces, DFT bound it more weakly in 95% of 257 checks, by a median of 0.15 eV, or 28%.
